# Isotope shifts of the vibrations: Cs5NaSb2O8, polymorph F1

The nominal charges in Cs5NaSb2O8 are Cs +1, Na +1, Sb +5 and O -2.

The state of this polymorph that was run is F1-4.

The modes are from r²SCAN+rVV10, in our DFT code. The log of the vibrations tells of the occupations.

Changing an isotope changes the masses and leaves the force constants alone, so the shifts show which atoms each line belongs to. The dynamical matrix was built again from the force constants that were calculated for the vibrations at Γ, with each of the elements below in turn given another mass, and modes were paired by the overlap of their eigenvectors. A star marks a pair whose squared overlap is under 0.7, where the new mass mixes neighbouring modes and the shift means little. The masses are physical constants.

| Element | Usual mass (amu) | Substituted mass (amu) |
| --- | --- | --- |
| O | 15.999 | 17.999 |
| Sb | 121.760 | 122.904 |

| cm⁻¹ | Symmetry | O's share (%), and shift with ¹⁸O (cm⁻¹) | Sb's share (%), and shift with ¹²³Sb (cm⁻¹) |
| --- | --- | --- | --- |
| 24.9 | Ag | 33, -0.50 | 0, 0.00 |
| 25.1 | Ag | 33, -0.50 | 0, 0.00 |
| 43.7 | Ag | 24, -0.64 | 20, -0.04 |
| 44.0 | Ag | 25, -0.65 | 21, -0.04 |
| 45.3 | Ag | 22, -0.63 | 17, -0.04 |
| 47.2 | Au | 1, -0.04 | 0, 0.00 |
| 48.3 | Au | 3, -0.17 | 2, 0.00 |
| 48.4 | Au | 1, -0.02 | 2, 0.00 |
| 48.7 | Ag | 2, -0.06 | 0, 0.00 |
| 48.7 | Ag | 2, -0.07 | 0, 0.00 |
| 50.7 | Au | 44, -1.28 | 0, 0.00 |
| 52.5 | Ag | 1, -0.03 | 2, 0.00 |
| 52.6 | Ag | 15, -0.49 | 29, -0.07 |
| 56.7 | Au | 19, -0.71 | 14, -0.04 |
| 58.0 | Au | 3, -0.10 | 6, -0.02 |
| 58.2 | Au | 4, -0.14 | 7, -0.02 |
| 60.8 | Ag | 7, -0.29 | 14, -0.04 |
| 60.9 | Ag | 8, -0.32 | 15, -0.04 |
| 61.0 | Ag | 4, -0.12 | 11, -0.03 |
| 61.8 | Ag | 2, -0.07 | 7, -0.02 |
| 66.2 | Ag | 1, -0.03 | 4, -0.01 |
| 67.2 | Au | 10, -0.43 | 11, -0.03 |
| 67.9 | Au | 12, -0.55 | 17, -0.05 |
| 67.9 | Au | 12, -0.55 | 17, -0.05 |
| 72.6 | Au | 7, -0.37 | 8, -0.03 |
| 72.6 | Au | 7, -0.35 | 8, -0.03 |
| 74.5 | Au | 35, -1.48 | 32, -0.11 |
| 76.5 | Ag | 32, -1.47 | 0, 0.00 |
| 76.6 | Ag | 32, -1.48 | 0, 0.00 |
| 80.7 | Au | 21, -0.97 | 19, -0.07 |
| 80.7 | Au | 21, -0.97 | 19, -0.07 |
| 83.6 | Ag | 61, -2.98 | 1, 0.00 |
| 88.3 | Au | 41, -2.27 | 18, -0.08 |
| 91.6 | Ag | 2, 0.04 | 1, 0.00 |
| 92.4 | Ag | 25, -1.54 | 52, -0.22 |
| 94.2 | Au | 45, -2.60 | 36, -0.16 |
| 94.2 | Au | 45, -2.60 | 36, -0.16 |
| 96.1 | Au | 55, -2.91 | 1, 0.00 |
| 96.4 | Ag | 53, -3.14 | 16, -0.07 |
| 96.4 | Ag | 53, -3.15 | 15, -0.07 |
| 99.7 | Ag | 37, -2.32 | 55, -0.26 |
| 109.8 | Ag | 66, -3.89 | 14, -0.07 |
| 109.9 | Ag | 67, -3.93 | 13, -0.07 |
| 113.1 | Au | 59, -3.72 | 10, -0.05 |
| 118.1 | Ag | 26, -1.92 | 70, -0.39 |
| 118.2 | Ag | 41, -2.74 | 15, -0.08 |
| 120.3 | Au | 70, -4.71 | 10, -0.06 |
| 120.4 | Au | 71, -4.73 | 10, -0.06 |
| 124.2 | Au | 100, -7.08 | 0, 0.00 |
| 126.2 | Ag | 90, -6.37 | 10, -0.06 |
| 144.4 | Au | 72, -5.94 | 27, -0.18 |
| 187.4 | Au | 19, -2.09 | 0, 0.00 |
| 203.9 | Ag | 7, -0.90 | 3, -0.03 |
| 209.9 | Au | 60, -7.88* | 5, -0.05 |
| 209.9 | Au | 60, -7.91* | 5, -0.05 |
| 221.7 | Au | 99, -12.60 | 0, 0.00 |
| 226.6 | Ag | 48, -5.12 | 1, -0.01 |
| 226.7 | Ag | 48, -5.14 | 1, -0.01 |
| 230.3 | Ag | 94, -13.74 | 1, -0.01 |
| 230.4 | Ag | 94, -13.74 | 1, -0.01 |
| 257.8 | Au | 69, -10.14 | 22, -0.26 |
| 257.8 | Au | 69, -10.15 | 22, -0.27 |
| 258.7 | Ag | 75, -11.01 | 24, -0.29 |
| 259.0 | Ag | 98, -14.59 | 1, -0.01 |
| 263.8 | Ag | 99, -14.90 | 1, -0.01 |
| 269.8 | Au | 73, -11.30* | 21, -0.26 |
| 269.9 | Au | 72, -11.33* | 21, -0.27 |
| 272.0 | Au | 99, -15.62 | 0, -0.01 |
| 280.4 | Au | 58, -7.62* | 6, -0.09 |
| 280.8 | Au | 56, -7.92* | 3, -0.04 |
| 282.2 | Au | 69, -11.71* | 21, -0.27 |
| 289.3 | Ag | 79, -12.92 | 18, -0.25 |
| 299.9 | Ag | 86, -14.74 | 13, -0.18 |
| 304.2 | Ag | 52, -8.80 | 19, -0.27 |
| 304.3 | Ag | 52, -8.61 | 19, -0.27 |
| 312.4 | Ag | 88, -15.53 | 11, -0.17 |
| 330.1 | Au | 86, -16.25 | 13, -0.21 |
| 707.7 | Ag | 86, -34.58 | 14, -0.47 |
| 714.9 | Au | 87, -35.30 | 13, -0.44 |
| 714.9 | Au | 87, -35.30 | 13, -0.44 |
| 718.4 | Ag | 85, -34.87 | 15, -0.49 |
| 719.2 | Au | 87, -35.43 | 13, -0.45 |
| 721.7 | Au | 88, -36.19 | 12, -0.42 |
| 721.7 | Au | 88, -36.20 | 12, -0.42 |
| 722.2 | Ag | 88, -36.25 | 12, -0.42 |
| 726.8 | Ag | 93, -38.78 | 7, -0.26 |
| 728.9 | Ag | 87, -36.00 | 13, -0.44 |
| 729.1 | Ag | 87, -35.99 | 13, -0.44 |
| 738.8 | Ag | 99, -41.41 | 1, -0.04 |
| 741.4 | Au | 98, -41.25 | 2, -0.05 |
| 741.6 | Au | 98, -41.26 | 2, -0.05 |
| 750.9 | Ag | 93, -39.66 | 7, -0.23 |
| 753.5 | Au | 87, -37.29 | 13, -0.46 |

For a small change of mass, or a mode that the element dominates, and unless the mode mixes with a near one of its own symmetry, a shift is close to ω[√(1 − s(1 − m/m′)) − 1], where m and m′ are the two masses and s is the element's share of the kinetic energy. That is exact for a diatomic molecule, and for any mode to first order in the change of mass. For the mode at 739 cm⁻¹ (Ag) with ¹⁸O that is 738.8 × [√(1 − 0.986 × 0.1111) − 1] = -41.66 cm⁻¹, against -41.41 from the whole matrix. The shifts are harmonic, and leave out the change of volume and the disorder of a mixture of isotopes.

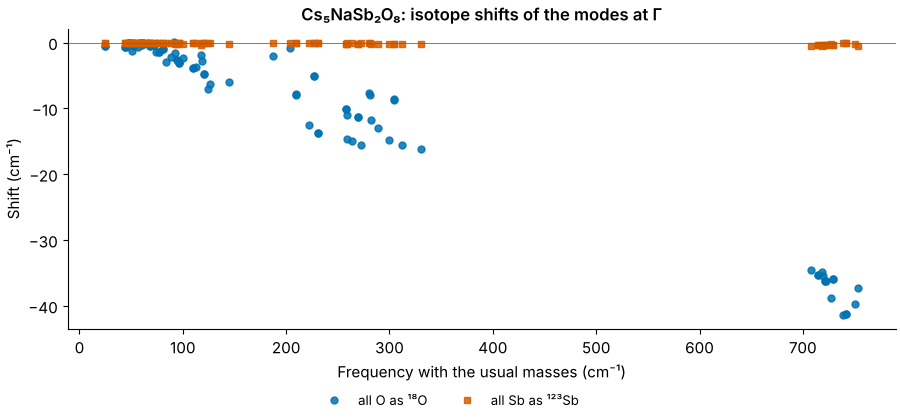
How far each real mode at Γ of polymorph F1 of Cs5NaSb2O8 moves when all atoms of one element are given another isotope's mass.
